# Field gradients at the nuclei: Fr3Pd5, polymorph S53

Fr3Pd5 is treated as an alloy, with no charges.

A nucleus with a spin above 1/2 isn't spherical, so its energy depends on its direction in the gradient of the electric field at its site. That gradient is a traceless tensor, zero at a cubic site, and comes mostly from the atom's own p and d electrons close to the nucleus. It is therefore a sensitive mark of how a site is bonded. Its principal values are ordered so that |Vxx| ≤ |Vyy| ≤ |Vzz|, and it is described by Vzz and the asymmetry η = |Vxx − Vyy|/|Vzz|. The sign of Vzz means little where η is near 1.

VASP finds the tensor from the all-electron density that the PAW method rebuilds inside each atom. The structures are held as they were relaxed in r²SCAN+rVV10, and the dispersion term, which hardly touches the density, is left out here. Each run is made in r²SCAN and again in LAK, a meta-GGA of another design, and the difference is the error bar. Each functional has its own zero of total energy, so the two energies can't be compared. The bar shows how far a value hangs on the functional, and leaves out the error of the structure, vibrations and spin–orbit coupling. Like atoms' values are averaged. A gradient under 0.005×10²¹ V/m² is within the numerical noise, and gets no η or coupling.

Polymorph S53, in its structure S27, has the space group P1 and 16 atoms in its cell. Taken as metals: Fr3Pd5, Fr2Pd3, Pd.

For reference, Fr2Pd3 and Pd are relaxed in the same way and put through the same calculation. They made up the lowest mixture of competing phases at 0 K in the learned potential of the structure search. DFT may favour another mixture, so a sample that split could hold other phases, with other spectra.

Values at Pd are in VASP's tables but aren't used, since they hang on shells that this calculation treats poorly.

## Fr3Pd5, polymorph S53, ordering S27

Within 0.02 Å its space group is P1, and its cell of 16 atoms has these vectors in Å, which fix x, y and z: a₁ = (5.2212, 0.0090, 0.0008); a₂ = (-0.0354, 9.5380, -0.0234); a₃ = (-1.5000, -0.9513, 11.3972). Each atom's number in VASP's tables for this cell (a supercell has its own), its site and its fractional coordinates are:

```
  1 Pd1   0.44167 0.50942 0.32185
  2 Pd2   0.84531 0.49636 0.92047
  3 Pd3   0.24465 0.47904 0.52075
  4 Pd4   0.04870 0.51156 0.72273
  5 Pd5   0.64872 0.50266 0.12304
  6 Pd6   0.14719 0.44944 0.11910
  7 Pd7   0.54718 0.43906 0.71786
  8 Pd8   0.74393 0.47081 0.51998
  9 Pd9   0.93998 0.44208 0.31698
 10 Pd10  0.34437 0.45785 0.91789
 11 Fr1   0.94058 0.76826 0.39291
 12 Fr2   0.71179 0.18177 0.00860
 13 Fr3   0.42288 0.18217 0.34657
 14 Fr4   0.55515 0.76697 0.71977
 15 Fr5   0.04294 0.18395 0.67607
 16 Fr6   0.22621 0.77100 0.05508
```

| Site | Atoms in the cell | Neighbours (within 1.2 times either atom's nearest, as they are or scaled by covalent radii, with no atom but hydrogen between; a cation among anions lists only those) |
| --- | --- | --- |
| Pd1 | 1 | 6 Pd at 2.64–2.69 Å; 1 Fr at 3.16 Å; 2 Fr at 3.55–3.72 Å |
| Pd2 | 1 | 6 Pd at 2.64–2.68 Å; 2 Fr at 3.35–3.42 Å; 1 Fr at 3.80 Å |
| Pd3 | 1 | 6 Pd at 2.61–2.67 Å; 4 Fr at 3.52–3.68 Å |
| Pd4 | 1 | 6 Pd at 2.65–2.70 Å; 1 Fr at 3.13 Å; 2 Fr at 3.55–3.60 Å |
| Pd5 | 1 | 6 Pd at 2.64–2.68 Å; 2 Fr at 3.26–3.46 Å |
| Pd6 | 1 | 6 Pd at 2.64–2.68 Å; 2 Fr at 3.25–3.46 Å |
| Pd7 | 1 | 6 Pd at 2.65–2.70 Å; 1 Fr at 3.13 Å; 2 Fr at 3.54–3.61 Å |
| Pd8 | 1 | 6 Pd at 2.61–2.67 Å; 4 Fr at 3.51–3.71 Å |
| Pd9 | 1 | 6 Pd at 2.64–2.69 Å; 1 Fr at 3.16 Å; 2 Fr at 3.54–3.73 Å |
| Pd10 | 1 | 6 Pd at 2.64–2.68 Å; 2 Fr at 3.36–3.42 Å; 1 Fr at 3.83 Å |
| Fr1 | 1 | 1 Pd at 3.16 Å; 4 Pd at 3.51–3.72 Å; 7 Fr at 4.35–5.03 Å |
| Fr2 | 1 | 4 Pd at 3.26–3.46 Å; 2 Fr at 4.36–4.41 Å; 5 Fr at 4.77–5.02 Å |
| Fr3 | 1 | 1 Pd at 3.16 Å; 4 Pd at 3.53–3.73 Å; 7 Fr at 4.36–5.02 Å |
| Fr4 | 1 | 1 Pd at 3.13 Å; 5 Pd at 3.55–3.80 Å; 7 Fr at 4.43–4.95 Å |
| Fr5 | 1 | 1 Pd at 3.13 Å; 5 Pd at 3.54–3.83 Å; 7 Fr at 4.41–4.90 Å |
| Fr6 | 1 | 4 Pd at 3.25–3.46 Å; 7 Fr at 4.35–5.03 Å |

The main run is in r²SCAN, on a 8×5×4 mesh of k-points. Its settings, its last cycles and its gradients are:

```
ENCUT = 600
LASPH = True
EDIFF = 3.2e-06
ISMEAR = 0
SIGMA = 0.1
METAGGA = R2SCAN
LEFG = True

       N       E                     dE             d eps       ncg     rms          rms(c)
DAV:  11    -0.589486930155E+03   -0.14224E-04   -0.16446E-04 35456   0.139E-01    0.170E-02
DAV:  12    -0.589486934502E+03   -0.43468E-05   -0.39727E-05 28280   0.423E-02    0.151E-02
DAV:  13    -0.589486936010E+03   -0.15080E-05   -0.31795E-06 13680   0.199E-02
   1 F= -.58948694E+03 E0= -.58946314E+03  d E =-.475968E-01

Electric field gradients (V/A^2)
---------------------------------------------------------------------
 ion       V_xx      V_yy      V_zz      V_xy      V_xz      V_yz
---------------------------------------------------------------------
   1     -14.503    34.494   -19.990     3.177     5.918    -0.397
   2     -11.938    18.070    -6.132    10.973     9.516    -2.456
   3      -9.849     8.117     1.732    -3.880     2.500     1.084
   4     -16.111    38.978   -22.867    -1.512     3.948     7.993
   5     -11.562    21.446    -9.885   -12.418     7.669     8.623
   6     -12.496    24.723   -12.227    10.560     9.924    -2.850
   7     -16.871    40.706   -23.835     0.653     3.985     2.805
   8      -9.705     8.077     1.628     3.186     3.305    -0.757
   9     -13.862    32.112   -18.251    -4.622     5.377     9.733
  10     -11.181    15.807    -4.626   -12.704     6.878     6.028
  11     -33.280    22.791    10.489     6.417   -18.598    12.512
  12     -31.525    21.016    10.510     4.658   -19.677     5.395
  13     -31.908    22.243     9.665    -1.630   -19.220    -5.093
  14     -28.977    27.386     1.591     0.411   -14.839    -2.618
  15     -30.137    26.202     3.935     3.753   -15.547    12.159
  16     -33.473    22.215    11.258     1.976   -19.932     2.276
```

For an error bar it is repeated in LAK, on a 8×5×4 mesh of k-points. Its settings, its last cycles and its gradients are:

```
ENCUT = 600
LASPH = True
EDIFF = 3.2e-06
ISMEAR = 0
SIGMA = 0.1
METAGGA = LAK
LEFG = True

       N       E                     dE             d eps       ncg     rms          rms(c)
DAV:  11     0.598261147439E+03   -0.38963E-04   -0.47794E-04 39296   0.200E-01    0.472E-02
DAV:  12     0.598261130309E+03   -0.17131E-04   -0.12521E-04 32248   0.116E-01    0.228E-02
DAV:  13     0.598261131530E+03    0.12212E-05   -0.18538E-05 19248   0.527E-02
   1 F= 0.59826113E+03 E0= 0.59828885E+03  d E =-.554323E-01

Electric field gradients (V/A^2)
---------------------------------------------------------------------
 ion       V_xx      V_yy      V_zz      V_xy      V_xz      V_yz
---------------------------------------------------------------------
   1     -18.978    42.204   -23.226     3.084     6.058     0.331
   2     -15.185    24.428    -9.242    11.266     9.439    -1.562
   3     -12.366    14.289    -1.923    -3.982     2.863     1.871
   4     -20.729    46.366   -25.637    -1.554     4.247     8.925
   5     -15.213    28.348   -13.134   -12.683     7.496     9.552
   6     -16.246    31.597   -15.351    10.802     9.694    -1.987
   7     -21.594    48.220   -26.625     0.568     4.286     3.544
   8     -12.171    14.114    -1.942     3.290     3.628     0.086
   9     -18.345    39.751   -21.406    -4.671     5.530    10.917
  10     -14.491    22.365    -7.873   -13.003     6.845     6.727
  11     -27.154     7.838    19.316     5.413   -18.645    10.237
  12     -24.039     5.054    18.985     4.390   -23.147     3.786
  13     -26.008     7.865    18.143    -0.823   -19.569    -6.838
  14     -25.047    12.598    12.449     0.861   -15.564    -4.381
  15     -26.169    11.334    14.834     3.336   -15.927     9.484
  16     -25.947     6.643    19.304     2.441   -23.462     0.157
```

At Fr1, atom 11 of the table, the tensor's principal values are 10.85, 30.96 and -41.81 V/Å². As 1 V/Å² is 10²⁰ V/m², Vzz = -4.181×10²¹ V/m², and η = |1.085 − (3.096)|/4.181 = 0.48.

| Site | Atoms | Vzz (10²¹ V/m²) | η |
| --- | --- | --- | --- |
| Fr1 | 1 | -4.181 ± 0.639 | 0.48 ± 0.15 |
| Fr2 | 1 | -3.995 ± 0.506 | 0.19 ± 0.49 |
| Fr3 | 1 | -3.962 ± 0.593 | 0.25 ± 0.38 |
| Fr4 | 1 | -3.500 ± 0.433 | 0.58 ± 0.25 |
| Fr5 | 1 | -3.718 ± 0.464 | 0.71 ± 0.16 |
| Fr6 | 1 | -4.118 ± 0.514 | 0.11 ± 0.52 |

## Fr2Pd3, a competing phase

Within 0.02 Å its space group is C2/m, and its cell of 5 atoms has these vectors in Å, which fix x, y and z: a₁ = (0.0000, -4.5641, 0.0000); a₂ = (-3.9525, 2.2820, -0.0267); a₃ = (-1.3300, 2.2820, -9.7118). Each atom's number in VASP's tables for this cell (a supercell has its own), its site and its fractional coordinates are:

```
  1 Pd1   0.15531 0.34644 0.96419
  2 Pd2   0.50020 0.00055 0.99984
  3 Pd1   0.84527 0.65453 0.03602
  4 Fr1   0.25935 0.23274 0.28596
  5 Fr1   0.73952 0.76506 0.71398
```

| Site | Atoms in the cell | Neighbours (within 1.2 times either atom's nearest, as they are or scaled by covalent radii, with no atom but hydrogen between; a cation among anions lists only those) |
| --- | --- | --- |
| Pd1 | 2 | 6 Pd at 2.66–2.73 Å; 1 Fr at 3.12 Å; 3 Fr at 3.58–3.59 Å |
| Pd2 | 1 | 6 Pd at 2.66 Å; 6 Fr at 3.82–3.83 Å |
| Fr1 | 2 | 1 Pd at 3.12 Å; 6 Pd at 3.58–3.83 Å; 6 Fr at 4.56 Å |

The main run is in r²SCAN, on a 11×11×5 mesh of k-points. Its settings, its last cycles and its gradients are:

```
ENCUT = 600
LASPH = True
EDIFF = 1e-06
ISMEAR = 0
SIGMA = 0.1
METAGGA = R2SCAN
LEFG = True

       N       E                     dE             d eps       ncg     rms          rms(c)
DAV:  13    -0.189445691413E+03   -0.52312E-05   -0.18058E-05 43367   0.420E-02    0.403E-02
DAV:  14    -0.189445689847E+03    0.15658E-05   -0.25598E-06 17729   0.436E-02    0.175E-02
DAV:  15    -0.189445689709E+03    0.13841E-06   -0.30290E-06 22082   0.122E-02
   1 F= -.18944569E+03 E0= -.18943703E+03  d E =-.173209E-01

Electric field gradients (V/A^2)
---------------------------------------------------------------------
 ion       V_xx      V_yy      V_zz      V_xy      V_xz      V_yz
---------------------------------------------------------------------
   1     -26.067   -25.565    51.632    -0.004    -0.744    -0.000
   2      -9.543    -9.607    19.150    -0.008    -0.290    -0.001
   3     -25.909   -25.784    51.693    -0.004    -0.399    -0.001
   4      -8.502    -8.381    16.883    -0.000     0.026     0.000
   5      -8.209    -7.669    15.878    -0.000    -0.565     0.000
```

For an error bar it is repeated in LAK, on a 11×11×5 mesh of k-points. Its settings, its last cycles and its gradients are:

```
ENCUT = 600
LASPH = True
EDIFF = 1e-06
ISMEAR = 0
SIGMA = 0.1
METAGGA = LAK
LEFG = True

       N       E                     dE             d eps       ncg     rms          rms(c)
DAV:  11     0.190700719084E+03   -0.14568E-05   -0.14058E-05 42157   0.357E-02    0.101E-02
DAV:  12     0.190700718056E+03   -0.10271E-05   -0.38395E-06 25014   0.297E-02    0.421E-03
DAV:  13     0.190700717487E+03   -0.56941E-06   -0.68774E-07 15983   0.126E-02
   1 F= 0.19070072E+03 E0= 0.19070932E+03  d E =-.171962E-01

Electric field gradients (V/A^2)
---------------------------------------------------------------------
 ion       V_xx      V_yy      V_zz      V_xy      V_xz      V_yz
---------------------------------------------------------------------
   1     -29.276   -28.735    58.011    -0.004    -0.802    -0.001
   2     -13.991   -14.082    28.073    -0.008    -0.393    -0.002
   3     -29.075   -28.961    58.036    -0.004    -0.462    -0.001
   4      -2.178    -2.679     4.857    -0.000     0.175     0.000
   5      -1.736    -2.154     3.890    -0.000    -0.298     0.000
```

At Fr1, atom 4 of the table, the tensor's principal values are -8.02, -8.36 and 16.39 V/Å². As 1 V/Å² is 10²⁰ V/m², Vzz = 1.639×10²¹ V/m², and η = |-0.802 − (-0.836)|/1.639 = 0.02.

| Site | Atoms | Vzz (10²¹ V/m²) | η |
| --- | --- | --- | --- |
| Fr1 | 2 | +1.639 ± 1.200 | 0.02 ± 0.08 |

## Pd, a competing phase

Within 0.02 Å its space group is Fm-3m, and its cell of 1 atom has these vectors in Å, which fix x, y and z: a₁ = (0.0000, 1.9453, 1.9453); a₂ = (1.9453, 0.0000, 1.9453); a₃ = (1.9453, 1.9453, 0.0000). Each atom's number in VASP's tables for this cell (a supercell has its own), its site and its fractional coordinates are:

```
  1 Pd1   0.00000 0.00000 0.00000
```

| Site | Atoms in the cell | Neighbours (within 1.2 times either atom's nearest, as they are or scaled by covalent radii, with no atom but hydrogen between; a cation among anions lists only those) |
| --- | --- | --- |
| Pd1 | 1 | 12 Pd at 2.75 Å |

The main run is in r²SCAN, on a 18×18×18 mesh of k-points. Its settings, its last cycles and its gradients are:

```
ENCUT = 600
LASPH = True
EDIFF = 2e-07
ISMEAR = 0
SIGMA = 0.1
METAGGA = R2SCAN
LEFG = True

       N       E                     dE             d eps       ncg     rms          rms(c)
DAV:   6    -0.214812293722E+02   -0.22625E-05   -0.49382E-06  9088   0.267E-02    0.116E-02
DAV:   7    -0.214812290470E+02    0.32523E-06   -0.65789E-08  6344   0.451E-03    0.644E-03
DAV:   8    -0.214812291070E+02   -0.60093E-07   -0.39643E-08  5032   0.300E-03
   1 F= -.21481229E+02 E0= -.21475854E+02  d E =-.107498E-01

Electric field gradients (V/A^2)
---------------------------------------------------------------------
 ion       V_xx      V_yy      V_zz      V_xy      V_xz      V_yz
---------------------------------------------------------------------
   1      -0.000    -0.000     0.000     0.002     0.002     0.002
```

For an error bar it is repeated in LAK, on a 18×18×18 mesh of k-points. Its settings, its last cycles and its gradients are:

```
ENCUT = 600
LASPH = True
EDIFF = 2e-07
ISMEAR = 0
SIGMA = 0.1
METAGGA = LAK
LEFG = True

       N       E                     dE             d eps       ncg     rms          rms(c)
DAV:   8     0.259173113912E+02    0.78213E-06   -0.54312E-07  7864   0.897E-03    0.105E-03
DAV:   9     0.259173117413E+02    0.35014E-06   -0.15103E-07  5872   0.444E-03    0.997E-04
DAV:  10     0.259173117639E+02    0.22527E-07   -0.17891E-08  4056   0.293E-03
   1 F= 0.25917312E+02 E0= 0.25922568E+02  d E =-.105125E-01

Electric field gradients (V/A^2)
---------------------------------------------------------------------
 ion       V_xx      V_yy      V_zz      V_xy      V_xz      V_yz
---------------------------------------------------------------------
   1      -0.000    -0.000     0.000     0.002     0.002     0.002
```

Every gradient is under 0.005×10²¹ V/m², which is the numerical noise.

| Site | Atoms | Vzz (10²¹ V/m²) | η |
| --- | --- | --- | --- |

## Pictures

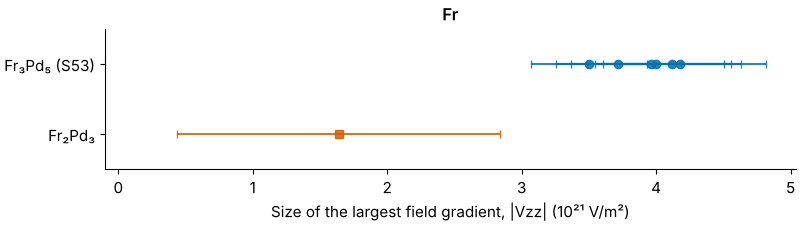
The size of the largest principal field gradient, |Vzz|, at each site of Fr3Pd5 (S53), as circles, and of its competing phases, as squares, in VASP's r²SCAN. A bar is the change to LAK.

## Wall times

Each is the whole time from the start to the converged result. Like runs can differ several times over from one machine to another.

```
VASP, r²SCAN, field gradients, Fr3Pd5 (S27), 16 atoms, 600 eV, 8×5×4 k-points: 50.5 min on 16 virtual CPU cores (AMD EPYC)
VASP, LAK, field gradients, Fr3Pd5 (S27), 16 atoms, 600 eV, 8×5×4 k-points: 49.0 min on 16 virtual CPU cores (AMD EPYC)
VASP, r²SCAN, field gradients, Fr2Pd3, 5 atoms, 600 eV, 11×11×5 k-points: 4.3 min on 16 virtual CPU cores (AMD EPYC)
VASP, LAK, field gradients, Fr2Pd3, 5 atoms, 600 eV, 11×11×5 k-points: 6.3 min on 16 virtual CPU cores (AMD EPYC)
VASP, r²SCAN, field gradients, Pd, 1 atoms, 600 eV, 18×18×18 k-points: 0.15 min on 16 virtual CPU cores (AMD EPYC)
VASP, LAK, field gradients, Pd, 1 atoms, 600 eV, 18×18×18 k-points: 0.23 min on 16 virtual CPU cores (AMD EPYC)
```
